# Absorption with the atoms in motion: Ce3Tl2Zn2O9, polymorph S1

The nominal charges in Ce3Tl2Zn2O9 are Ce +4, Tl +1, Zn +2 and O -2.

## Absorption with the atoms in motion, of Ce3Tl2Zn2O9 in polymorph S1

Structure: S1 (P1), 64 atoms; these results are for that ordering alone

Displacing a supercell's atoms lets light drive transitions that the static crystal forbids, by momentum or by symmetry, and it shifts and smears the allowed ones. So the independent-particle spectrum of the main supercell of 64 atoms, from the calculation of the gap against temperature, is compared at rest and as displaced for 300 K. Each is VASP's, in r²SCAN+rVV10 at the held density, on a 4×4×2 mesh of 16 distinct wave vectors, with Gaussians of 0.1 eV. It is used up to 4.44 eV, within which the empty bands cover every transition. The density comes from one wave vector and the mesh need not have the crystal's symmetry, so directions that should be alike can differ a little.

### At rest

The least gap on the mesh is 0.9155 eV. VASP printed these diagonal components:

```
  frequency dependent IMAGINARY DIELECTRIC FUNCTION (independent particle, no local field effects) density-density
     E(ev)      X         Y         Z
    0.000000   -0.000000   -0.000000   -0.000000
    0.100000    0.000000    0.000000    0.000000
    0.200000    0.000000    0.000000    0.000000
    0.300000    0.000000    0.000000    0.000000
    0.400000    0.000000    0.000000    0.000000
    0.500000    0.000000    0.000000    0.000000
    0.600000    0.000000    0.000000    0.000000
    0.700000    0.000004    0.000013    0.000013
    0.800000    0.000291    0.000819    0.000951
    0.900000    0.005197    0.011380    0.014161
    1.000000    0.032242    0.054640    0.082536
    1.100000    0.091884    0.123006    0.236547
    1.200000    0.150740    0.181119    0.352483
    1.300000    0.199312    0.246274    0.462899
    1.400000    0.247648    0.358270    0.589858
    1.500000    0.358437    0.535804    0.780269
    1.600000    0.515846    0.696431    0.919820
    1.700000    0.673470    0.914605    1.164809
    1.800000    0.873986    1.243182    1.476234
    1.900000    1.159838    1.597812    1.770026
    2.000000    1.481141    1.898982    1.966301
    2.100000    1.904148    2.508163    2.232112
    2.200000    2.377346    3.122938    2.543127
    2.300000    3.084738    3.495702    3.040614
    2.400000    4.191674    4.431298    3.755166
    2.500000    5.029905    5.629553    4.285502
    2.600000    5.486777    6.397426    4.843767
    2.700000    6.147621    6.983910    5.247794
    2.800000    6.975118    6.973858    5.165293
    2.900000    7.953970    7.495188    5.274851
    3.000000    7.995651    7.491627    5.364076
    3.100000    7.158928    6.726742    5.188670
    3.200000    7.283676    7.323052    5.103689
    3.300000    6.691773    6.987892    5.012927
    3.400000    6.347883    6.146314    4.868046
    3.500000    6.358468    6.033770    4.643232
    3.600000    6.231381    5.905067    4.801030
    3.700000    6.178022    5.945758    5.073841
    3.800000    5.549088    6.169592    5.078699
    3.900000    5.542033    6.050447    5.333456
    4.000000    5.540210    5.499623    5.303779
    4.100000    5.701786    5.653890    5.469126
    4.200000    5.807387    5.156161    5.127422
    4.300000    5.383086    5.020246    4.975867
    4.400000    4.740993    5.132838    5.117223
```

### At 300 K, pattern 1, forward

The least gap on the mesh is 0.5692 eV. VASP printed these diagonal components:

```
  frequency dependent IMAGINARY DIELECTRIC FUNCTION (independent particle, no local field effects) density-density
     E(ev)      X         Y         Z
    0.000000   -0.000000   -0.000000   -0.000000
    0.100000    0.000103    0.000235    0.000012
    0.200000    0.000121    0.000234    0.000023
    0.300000    0.000107    0.000118    0.000031
    0.400000    0.000309    0.000394    0.000287
    0.500000    0.004447    0.007136    0.006942
    0.600000    0.026453    0.045896    0.049167
    0.700000    0.063082    0.108088    0.137334
    0.800000    0.096056    0.150994    0.238571
    0.900000    0.113651    0.173267    0.334024
    1.000000    0.160908    0.212563    0.458072
    1.100000    0.242536    0.294776    0.659181
    1.200000    0.323402    0.409569    0.828077
    1.300000    0.414131    0.548353    0.958705
    1.400000    0.534984    0.740876    1.200665
    1.500000    0.699767    0.988106    1.435504
    1.600000    0.861413    1.165024    1.639055
    1.700000    1.073827    1.416131    1.908746
    1.800000    1.405093    1.678772    2.197226
    1.900000    1.783644    1.994336    2.452518
    2.000000    2.127333    2.544512    2.609271
    2.100000    2.647273    3.832794    2.745801
    2.200000    3.275339    4.735801    3.012211
    2.300000    3.893970    4.623874    3.550270
    2.400000    4.612011    4.685303    3.953406
    2.500000    5.459868    5.596282    4.188296
    2.600000    6.187421    6.513439    4.454555
    2.700000    6.468043    7.329211    4.756425
    2.800000    6.773639    6.882580    4.682339
    2.900000    7.085199    7.231947    4.827090
    3.000000    6.514195    6.673840    4.883110
    3.100000    6.656119    6.191303    5.036860
    3.200000    7.115862    5.802254    5.162765
    3.300000    7.447094    6.494854    5.020359
    3.400000    7.123683    6.084882    4.889749
    3.500000    7.201235    5.868208    5.071068
    3.600000    6.953335    6.460570    5.017756
    3.700000    6.303492    6.302904    4.983710
    3.800000    5.605602    5.690397    4.911635
    3.900000    5.626060    5.616328    5.343513
    4.000000    5.521040    5.667492    5.731767
    4.100000    5.109762    5.449995    5.382615
    4.200000    4.841529    4.842091    4.967399
    4.300000    5.018504    5.149339    5.148050
    4.400000    4.832934    4.898941    4.951659
```

### At 300 K, pattern 1, reversed

The least gap on the mesh is 0.8587 eV. VASP printed these diagonal components:

```
  frequency dependent IMAGINARY DIELECTRIC FUNCTION (independent particle, no local field effects) density-density
     E(ev)      X         Y         Z
    0.000000    0.000000   -0.000000    0.000000
    0.100000    0.000000    0.000000    0.000000
    0.200000    0.000000    0.000000    0.000000
    0.300000    0.000000    0.000000    0.000000
    0.400000    0.000000    0.000000    0.000000
    0.500000    0.000000    0.000000    0.000000
    0.600000    0.000001    0.000002    0.000001
    0.700000    0.000088    0.000184    0.000144
    0.800000    0.001442    0.003140    0.003368
    0.900000    0.008821    0.012578    0.025913
    1.000000    0.030492    0.033591    0.086538
    1.100000    0.068139    0.087951    0.145191
    1.200000    0.134237    0.190780    0.270645
    1.300000    0.215165    0.313790    0.445961
    1.400000    0.318672    0.409055    0.553481
    1.500000    0.417471    0.531443    0.654633
    1.600000    0.563456    0.697622    0.828056
    1.700000    0.803085    0.905019    1.073071
    1.800000    1.016514    1.142259    1.239295
    1.900000    1.223511    1.495669    1.339676
    2.000000    1.467910    1.977939    1.588795
    2.100000    1.842206    2.460277    2.002581
    2.200000    2.660476    2.905992    2.499409
    2.300000    3.499911    3.832717    3.067321
    2.400000    3.936904    4.384276    3.656959
    2.500000    4.503733    4.542830    4.121691
    2.600000    5.351881    5.249924    4.425592
    2.700000    6.054026    6.465712    4.828461
    2.800000    7.273478    6.834922    5.366520
    2.900000    8.179173    7.151946    5.607176
    3.000000    7.891182    7.464696    5.530028
    3.100000    6.988820    6.856474    5.477843
    3.200000    6.294699    6.686065    5.420210
    3.300000    6.147998    6.471050    5.200849
    3.400000    6.304507    6.500370    5.015011
    3.500000    6.059057    6.494563    4.864794
    3.600000    6.021876    6.427210    5.001569
    3.700000    6.165076    6.258412    5.256496
    3.800000    5.881505    5.845459    5.105651
    3.900000    5.983862    5.764772    5.078127
    4.000000    6.169977    6.136091    5.324473
    4.100000    5.604913    6.011152    5.404558
    4.200000    5.244033    5.810689    5.179750
    4.300000    4.933445    5.214953    5.078048
    4.400000    4.723289    4.719383    5.205929
```

### At 300 K, pattern 2, forward

The least gap on the mesh is 0.7105 eV. VASP printed these diagonal components:

```
  frequency dependent IMAGINARY DIELECTRIC FUNCTION (independent particle, no local field effects) density-density
     E(ev)      X         Y         Z
    0.000000    0.000000    0.000000    0.000000
    0.100000    0.000001    0.000000    0.000000
    0.200000    0.000001    0.000000    0.000000
    0.300000    0.000001    0.000001    0.000000
    0.400000    0.000001    0.000000    0.000000
    0.500000    0.000024    0.000031    0.000031
    0.600000    0.000848    0.001149    0.001233
    0.700000    0.005583    0.007768    0.010975
    0.800000    0.013928    0.017772    0.041129
    0.900000    0.029640    0.042538    0.103626
    1.000000    0.044751    0.080019    0.162584
    1.100000    0.078452    0.140584    0.294762
    1.200000    0.142431    0.217140    0.402390
    1.300000    0.231686    0.349441    0.499093
    1.400000    0.320253    0.516026    0.652797
    1.500000    0.462276    0.710159    0.881941
    1.600000    0.619758    0.961037    1.107397
    1.700000    0.811108    1.253455    1.334118
    1.800000    1.110504    1.634842    1.605785
    1.900000    1.468901    1.943066    1.886251
    2.000000    1.841972    2.404781    2.152185
    2.100000    2.260913    2.886813    2.371263
    2.200000    2.845699    3.055767    2.667252
    2.300000    3.554331    3.514543    3.045028
    2.400000    4.253943    4.258737    3.599493
    2.500000    4.805817    5.085388    4.213051
    2.600000    5.482079    6.019614    4.870187
    2.700000    5.830040    6.833604    5.114403
    2.800000    6.432142    7.146074    4.979434
    2.900000    7.386199    7.310610    4.995963
    3.000000    7.615815    6.904783    5.065930
    3.100000    7.701992    7.940704    5.443172
    3.200000    6.948580    7.582790    5.464194
    3.300000    6.860139    6.931220    5.391248
    3.400000    6.595091    6.979246    5.234411
    3.500000    6.639815    6.215702    5.379062
    3.600000    6.232561    5.466406    5.481429
    3.700000    5.358175    5.640495    5.002492
    3.800000    5.393432    5.822027    5.000232
    3.900000    5.816755    5.816119    5.591815
    4.000000    5.313473    5.234284    5.889338
    4.100000    5.066544    4.722857    5.228599
    4.200000    5.557377    4.969316    5.089337
    4.300000    5.285138    4.802661    4.905445
    4.400000    4.954049    4.653159    5.234763
```

### At 300 K, pattern 2, reversed

The least gap on the mesh is 0.7541 eV. VASP printed these diagonal components:

```
  frequency dependent IMAGINARY DIELECTRIC FUNCTION (independent particle, no local field effects) density-density
     E(ev)      X         Y         Z
    0.000000   -0.000000    0.000000    0.000000
    0.100000    0.000000    0.000000    0.000000
    0.200000    0.000000    0.000000    0.000000
    0.300000    0.000000    0.000000    0.000000
    0.400000    0.000000    0.000000    0.000000
    0.500000    0.000004    0.000001    0.000009
    0.600000    0.000460    0.000254    0.001019
    0.700000    0.012227    0.008813    0.027268
    0.800000    0.089426    0.076395    0.216714
    0.900000    0.243638    0.208253    0.555698
    1.000000    0.371274    0.291605    0.657137
    1.100000    0.460998    0.360745    0.651031
    1.200000    0.480878    0.419712    0.654173
    1.300000    0.452414    0.479217    0.751068
    1.400000    0.491827    0.553003    0.929128
    1.500000    0.603315    0.659621    1.125399
    1.600000    0.734562    0.824130    1.257371
    1.700000    0.863247    1.002121    1.341352
    1.800000    1.047810    1.248086    1.594307
    1.900000    1.397798    1.683631    1.970048
    2.000000    1.948084    2.360273    2.357784
    2.100000    2.553574    3.319197    2.722890
    2.200000    3.112000    4.307988    3.019438
    2.300000    3.531204    5.042119    3.271085
    2.400000    3.973017    5.203322    3.552629
    2.500000    4.479766    5.141857    4.002507
    2.600000    5.281159    5.632875    4.499803
    2.700000    5.795718    6.379167    4.788064
    2.800000    5.847678    6.089431    4.841059
    2.900000    6.652013    6.355642    4.965862
    3.000000    7.667174    6.649704    5.017861
    3.100000    7.492191    7.139593    4.800227
    3.200000    7.009633    7.497078    4.712536
    3.300000    6.565961    6.435071    4.633254
    3.400000    6.933530    5.829983    4.807805
    3.500000    6.399673    5.840807    4.842644
    3.600000    5.834483    5.696483    4.726381
    3.700000    5.980731    6.236364    5.025961
    3.800000    5.761397    6.037847    5.130402
    3.900000    5.443127    5.718720    5.074022
    4.000000    5.249372    5.749414    5.098554
    4.100000    5.314157    5.732599    4.998597
    4.200000    5.222795    5.419775    4.867398
    4.300000    5.121637    5.392808    5.129045
    4.400000    4.863208    5.011819    5.153999
```

### The onset and the weight

VASP's data file has the same curves more finely. Averaged over the three directions, over steps of 0.02 eV, and over each pair of arrangements, they are:

```
E (eV), at rest, pattern 1, pattern 2
0.12 0.0000 0.0001 0.0000
0.14 0.0000 0.0001 0.0000
0.16 0.0000 0.0001 0.0000
0.18 0.0000 0.0001 0.0000
0.36 0.0000 0.0001 0.0000
0.38 0.0000 0.0001 0.0000
0.40 0.0000 0.0002 0.0000
0.42 0.0000 0.0003 0.0000
0.44 0.0000 0.0006 0.0000
0.46 0.0000 0.0011 0.0000
0.48 0.0000 0.0019 0.0000
0.50 0.0000 0.0031 0.0000
0.52 0.0000 0.0050 0.0000
0.54 0.0000 0.0076 0.0001
0.56 0.0000 0.0110 0.0002
0.58 0.0000 0.0153 0.0004
0.60 0.0000 0.0203 0.0008
0.62 0.0000 0.0260 0.0016
0.64 0.0000 0.0321 0.0028
0.66 0.0000 0.0385 0.0047
0.68 0.0000 0.0450 0.0077
0.70 0.0000 0.0515 0.0122
0.72 0.0000 0.0579 0.0188
0.74 0.0001 0.0642 0.0280
0.76 0.0002 0.0704 0.0404
0.78 0.0004 0.0764 0.0565
0.80 0.0007 0.0823 0.0761
0.82 0.0013 0.0879 0.0989
0.84 0.0024 0.0934 0.1238
0.86 0.0041 0.0990 0.1495
0.88 0.0066 0.1049 0.1744
0.90 0.0104 0.1114 0.1970
0.92 0.0154 0.1190 0.2165
0.94 0.0223 0.1278 0.2326
0.96 0.0312 0.1382 0.2459
0.98 0.0426 0.1502 0.2573
1.00 0.0566 0.1638 0.2679
1.02 0.0732 0.1787 0.2789
1.04 0.0917 0.1949 0.2908
1.06 0.1115 0.2121 0.3038
1.08 0.1313 0.2304 0.3174
1.10 0.1504 0.2497 0.3311
1.12 0.1680 0.2700 0.3440
1.14 0.1842 0.2912 0.3558
1.16 0.1993 0.3133 0.3665
1.18 0.2137 0.3361 0.3764
1.20 0.2281 0.3595 0.3862
1.22 0.2427 0.3833 0.3968
1.24 0.2576 0.4076 0.4092
1.26 0.2726 0.4323 0.4238
1.28 0.2876 0.4573 0.4410
1.30 0.3029 0.4827 0.4606
1.32 0.3186 0.5088 0.4821
1.34 0.3354 0.5360 0.5048
1.36 0.3539 0.5646 0.5282
1.38 0.3748 0.5947 0.5522
1.40 0.3988 0.6264 0.5773
1.42 0.4262 0.6589 0.6043
1.44 0.4568 0.6919 0.6341
1.46 0.4899 0.7245 0.6670
1.48 0.5241 0.7564 0.7028
1.50 0.5581 0.7878 0.7405
1.52 0.5907 0.8191 0.7786
1.54 0.6216 0.8510 0.8159
1.56 0.6512 0.8845 0.8515
1.58 0.6804 0.9204 0.8851
1.60 0.7109 0.9593 0.9174
1.62 0.7440 1.0015 0.9494
1.64 0.7808 1.0470 0.9826
1.66 0.8222 1.0953 1.0184
1.68 0.8680 1.1455 1.0577
1.70 0.9178 1.1966 1.1012
1.72 0.9707 1.2478 1.1488
1.74 1.0256 1.2984 1.2002
1.76 1.0818 1.3482 1.2550
1.78 1.1392 1.3974 1.3129
1.80 1.1979 1.4466 1.3737
1.82 1.2586 1.4965 1.4376
1.84 1.3211 1.5479 1.5046
1.86 1.3848 1.6012 1.5747
1.88 1.4480 1.6569 1.6481
1.90 1.5090 1.7150 1.7252
1.92 1.5662 1.7756 1.8063
1.94 1.6197 1.8387 1.8921
1.96 1.6712 1.9050 1.9828
1.98 1.7242 1.9757 2.0783
2.00 1.7827 2.0532 2.1777
2.02 1.8504 2.1399 2.2796
2.04 1.9290 2.2375 2.3825
2.06 2.0180 2.3464 2.4850
2.08 2.1146 2.4647 2.5861
2.10 2.2148 2.5886 2.6857
2.12 2.3147 2.7136 2.7836
2.14 2.4117 2.8362 2.8802
2.16 2.5045 2.9545 2.9761
2.18 2.5937 3.0689 3.0719
2.20 2.6812 3.1816 3.1681
2.22 2.7697 3.2945 3.2650
2.24 2.8627 3.4087 3.3628
2.26 2.9639 3.5235 3.4615
2.28 3.0777 3.6363 3.5605
2.30 3.2083 3.7442 3.6597
2.32 3.3588 3.8452 3.7583
2.34 3.5300 3.9392 3.8559
2.36 3.7193 4.0282 3.9522
2.38 3.9206 4.1156 4.0468
2.40 4.1257 4.2051 4.1401
2.42 4.3260 4.2995 4.2325
2.44 4.5145 4.4001 4.3249
2.46 4.6868 4.5070 4.4187
2.48 4.8418 4.6192 4.5167
2.50 4.9809 4.7357 4.6221
2.52 5.1070 4.8553 4.7379
2.54 5.2249 4.9776 4.8658
2.56 5.3397 5.1027 5.0049
2.58 5.4560 5.2313 5.1510
2.60 5.5762 5.3640 5.2971
2.62 5.6999 5.5001 5.4355
2.64 5.8229 5.6364 5.5583
2.66 5.9388 5.7669 5.6599
2.68 6.0411 5.8842 5.7368
2.70 6.1252 5.9823 5.7888
2.72 6.1901 6.0594 5.8189
2.74 6.2391 6.1199 5.8337
2.76 6.2793 6.1736 5.8433
2.78 6.3204 6.2318 5.8589
2.80 6.3727 6.3032 5.8907
2.82 6.4442 6.3894 5.9443
2.84 6.5389 6.4833 6.0186
2.86 6.6543 6.5718 6.1063
2.88 6.7818 6.6404 6.1961
2.90 6.9067 6.6782 6.2766
2.92 7.0111 6.6823 6.3409
2.94 7.0769 6.6570 6.3879
2.96 7.0905 6.6112 6.4224
2.98 7.0460 6.5542 6.4528
3.00 6.9480 6.4928 6.4875
3.02 6.8118 6.4304 6.5323
3.04 6.6605 6.3685 6.5877
3.06 6.5206 6.3085 6.6492
3.08 6.4159 6.2522 6.7075
3.10 6.3615 6.2017 6.7514
3.12 6.3603 6.1590 6.7700
3.14 6.4021 6.1249 6.7562
3.16 6.4664 6.1002 6.7085
3.18 6.5288 6.0853 6.6317
3.20 6.5677 6.0810 6.5354
3.22 6.5691 6.0868 6.4319
3.24 6.5289 6.1004 6.3331
3.26 6.4519 6.1165 6.2484
3.28 6.3484 6.1284 6.1828
3.30 6.2308 6.1294 6.1373
3.32 6.1115 6.1160 6.1094
3.34 6.0014 6.0891 6.0940
3.36 5.9083 6.0539 6.0850
3.38 5.8372 6.0178 6.0761
3.40 5.7886 5.9869 6.0629
3.42 5.7589 5.9643 6.0426
3.44 5.7407 5.9493 6.0145
3.46 5.7253 5.9392 5.9789
3.48 5.7054 5.9317 5.9361
3.50 5.6782 5.9268 5.8858
3.52 5.6471 5.9263 5.8276
3.54 5.6205 5.9326 5.7626
3.56 5.6081 5.9458 5.6944
3.58 5.6169 5.9633 5.6291
3.60 5.6467 5.9799 5.5740
3.62 5.6893 5.9895 5.5352
3.64 5.7309 5.9866 5.5157
3.66 5.7569 5.9678 5.5140
3.68 5.7575 5.9313 5.5248
3.70 5.7313 5.8774 5.5405
3.72 5.6868 5.8082 5.5536
3.74 5.6386 5.7286 5.5586
3.76 5.6024 5.6457 5.5534
3.78 5.5890 5.5690 5.5401
3.80 5.6002 5.5082 5.5245
3.82 5.6280 5.4708 5.5139
3.84 5.6582 5.4607 5.5142
3.86 5.6759 5.4771 5.5279
3.88 5.6709 5.5158 5.5514
3.90 5.6407 5.5692 5.5761
3.92 5.5914 5.6285 5.5907
3.94 5.5348 5.6845 5.5848
3.96 5.4850 5.7284 5.5528
3.98 5.4541 5.7539 5.4959
4.00 5.4496 5.7570 5.4221
4.02 5.4713 5.7376 5.3436
4.04 5.5117 5.6977 5.2731
4.06 5.5574 5.6410 5.2203
4.08 5.5931 5.5716 5.1893
4.10 5.6064 5.4936 5.1781
4.12 5.5916 5.4112 5.1805
4.14 5.5510 5.3299 5.1884
4.16 5.4928 5.2554 5.1946
4.18 5.4277 5.1936 5.1947
4.20 5.3641 5.1487 5.1873
4.22 5.3063 5.1216 5.1738
4.24 5.2549 5.1093 5.1570
4.26 5.2084 5.1053 5.1396
4.28 5.1656 5.1012 5.1229
4.30 5.1267 5.0896 5.1060
4.32 5.0929 5.0655 5.0870
4.34 5.0647 5.0286 5.0639
4.36 5.0413 4.9824 5.0366
4.38 5.0199 4.9335 5.0070
4.40 4.9967 4.8894 4.9788
4.42 4.9683 4.8560 4.9556
```

Each is summed from zero, a row standing for 0.01 eV on either side, and the table gives the photon energy by which the area reaches each value. Areas are used since the mesh leaves spikes in the curve itself.

| Area under ε₂ from zero (eV) | Reached at rest by (eV) | At 300 K, pattern 1 (eV) | At 300 K, pattern 2 (eV) | Shift (meV) |
| --- | --- | --- | --- | --- |
| 0.01 | 1.074 | 0.782 | 0.854 | −256 ± 36 |
| 0.03 | 1.188 | 0.971 | 0.955 | −225 ± 8 |
| 0.1 | 1.415 | 1.239 | 1.180 | −206 ± 30 |
| 0.3 | 1.715 | 1.556 | 1.543 | −166 ± 7 |
| 1 | 2.148 | 2.035 | 2.035 | −113 ± 1 |
| 3 | 2.639 | 2.574 | 2.577 | −63 ± 2 |

The area in each window, in eV, shows how the motion changes the absorption there.

| Window (eV) | At rest | At 300 K |
| --- | --- | --- |
| 0.0 to 0.5 | 0.0000 | 0.0001 ± 0.0001 |
| 0.5 to 1.0 | 0.0033 | 0.0380 ± 0.0036 |
| 1.0 to 1.5 | 0.1380 | 0.2218 ± 0.0030 |
| 1.5 to 2.0 | 0.5495 | 0.6635 ± 0.0083 |
| 2.0 to 2.5 | 1.5584 | 1.7075 ± 0.0024 |
| 2.5 to 3.0 | 3.1050 | 2.9425 ± 0.0589 |
| 3.0 to 3.5 | 3.1223 | 3.1148 ± 0.0562 |
| 3.5 to 4.0 | 2.8165 | 2.8330 ± 0.0448 |

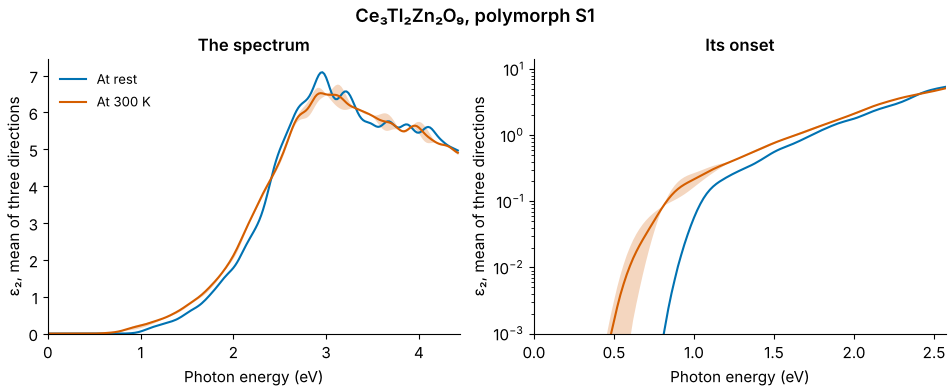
The imaginary part of the permittivity in a supercell of 64 atoms, at rest and displaced as at 300 K, on a linear and a logarithmic scale. The shading spans the two pairs of arrangements. Both curves have the same Gaussian smearing of 0.1 eV.

### Limits

The mesh's least gap at rest is 0.92 eV, against 0.94 eV at the wave vectors where the gap's shift is followed,
  and 0.90 eV on a later band path. A mesh this coarse can leave false peaks in either curve, and no finer one was tried.

The smallest areas can follow the smearing's tail and each arrangement's outermost levels, whose least gaps on the mesh are 0.57, 0.86, 0.71 and 0.75 eV. Those depend on the supercell's size, so these shifts aren't the gap's.

Electrons and holes don't interact, the gap is that of r²SCAN+rVV10, and spin–orbit coupling, thermal expansion and polar waves longer than the supercell are left out.

The bars are half the difference between two pairs of arrangements, and at least one in the last digit. They cover sampling alone, and two pairs can agree by chance.

The displacements are those of PET-MAD's harmonic phonons, and DFT's restoring work on them is 1.13 times the harmonic one.

### Wall time and hardware

VASP, r²SCAN+rVV10, self-consistent density and optical spectrum of a supercell of 64 atoms: a median of 40 min of wall time each (29 to 111 over 5 runs, to the nearest minute), on 60 virtual x86-64 CPUs of shared hosts, with one rank on each or on every other one

Further known sources of error: the mesh of k-points or wave vectors.
